# Absorption with the atoms in motion: Na5SbO, polymorph S1

The nominal charges in Na5SbO are Na +1, Sb -3 and O -2.

## Absorption with the atoms in motion, of Na5SbO in polymorph S1

Structure: S1 (Pnma), 28 atoms

Displacing a supercell's atoms lets light drive transitions that the static crystal forbids, by momentum or by symmetry, and it shifts and smears the allowed ones. So the independent-particle spectrum of the main supercell of 112 atoms, from the calculation of the gap against temperature, is compared at rest and as displaced for 300 K. Each is VASP's, in r²SCAN+rVV10 at the held density, on a 3×3×2 mesh of 9 distinct wave vectors, with Gaussians of 0.1 eV. It is used up to 5.59 eV, within which the empty bands cover every transition. The density comes from one wave vector and the mesh need not have the crystal's symmetry, so directions that should be alike can differ a little.

### At rest

The least gap on the mesh is 1.5915 eV. VASP printed these diagonal components:

```
  frequency dependent IMAGINARY DIELECTRIC FUNCTION (independent particle, no local field effects) density-density
     E(ev)      X         Y         Z
    1.000000    0.000000    0.000000    0.000000
    1.100000    0.000000    0.000000    0.000000
    1.200000    0.000000    0.000000    0.000000
    1.300000    0.000329    0.000000    0.000000
    1.400000    0.052898    0.000076    0.000194
    1.500000    1.155351    0.017537    0.021310
    1.600000    3.426519    0.553732    0.355037
    1.700000    1.380148    2.376437    1.146159
    1.800000    0.077716    1.385401    0.896939
    1.900000    0.162037    0.129752    0.545508
    2.000000    1.942796    0.317994    4.053265
    2.100000    5.428678    1.660608    5.614668
    2.200000    4.188821    3.694611    1.576053
    2.300000    0.952375    2.520392    0.674016
    2.400000    1.890888    1.029922    1.739643
    2.500000    5.432498    1.876060    2.913928
    2.600000    7.529818    2.283989    3.987979
    2.700000    8.643312    4.656130    6.351237
    2.800000   10.778041    8.337515    7.825369
    2.900000   12.893547    8.034539    6.382415
    3.000000   14.940829    9.782105    5.931473
    3.100000   13.949138   11.662819    6.631274
    3.200000   10.165919   10.068461    7.536924
    3.300000   11.238529    8.486945   13.144445
    3.400000   10.319777    8.503080   12.794380
    3.500000   11.070732    8.311890    9.948506
    3.600000   10.606242    8.245658    8.362003
    3.700000    8.299477    8.339810    7.916075
    3.800000    5.611477    6.958473    7.149979
    3.900000    5.286227    7.589195    9.178229
    4.000000    6.444348    7.569789    9.138649
    4.100000    6.035689    6.957855    7.265205
    4.200000    5.978466    8.348089    8.331931
    4.300000    5.397238    8.310067    8.492043
    4.400000    3.795138    7.261788    6.639721
    4.500000    4.187200    6.049861    5.481709
    4.600000    5.048766    6.019125    5.219553
    4.700000    5.424037    7.350142    5.180133
    4.800000    5.437749    7.599785    5.948611
    4.900000    5.106086    6.348582    6.451159
    5.000000    4.527004    5.227992    6.039219
    5.100000    4.396583    5.617813    6.853627
    5.200000    4.408697    5.152987    6.959352
    5.300000    5.646384    4.711039    5.258069
    5.400000    5.734295    4.212402    4.248900
    5.500000    4.396785    4.233000    4.228148
```

### At 300 K, pattern 1, forward

The least gap on the mesh is 1.4989 eV. VASP printed these diagonal components:

```
  frequency dependent IMAGINARY DIELECTRIC FUNCTION (independent particle, no local field effects) density-density
     E(ev)      X         Y         Z
    1.000000    0.000000    0.000000    0.000000
    1.100000    0.000000    0.000000    0.000000
    1.200000    0.000023    0.000000    0.000000
    1.300000    0.007956    0.000233    0.000199
    1.400000    0.378252    0.022299    0.020919
    1.500000    2.466403    0.460613    0.310113
    1.600000    2.299981    1.888827    0.808392
    1.700000    0.470364    1.459706    0.782461
    1.800000    0.271852    0.344874    0.734938
    1.900000    1.455093    0.462136    3.473856
    2.000000    4.222706    1.592388    4.786757
    2.100000    3.907157    3.068595    1.844870
    2.200000    1.920934    2.133946    1.202688
    2.300000    2.143745    1.426872    1.800266
    2.400000    4.039815    1.899899    2.554019
    2.500000    6.294803    2.421053    3.766547
    2.600000    7.800596    4.154160    5.365303
    2.700000    9.071821    6.040103    6.490067
    2.800000   11.039416    7.049892    6.604096
    2.900000   12.860727    8.400681    6.146975
    3.000000   13.500400    9.925404    6.526956
    3.100000   12.400439   10.158653    7.634390
    3.200000   11.680037    9.531489    9.688291
    3.300000   10.726715    8.453765   11.331076
    3.400000   10.381460    8.224683   10.575283
    3.500000   10.441306    8.672358    9.192007
    3.600000    9.399057    8.646696    8.687505
    3.700000    7.633619    8.084708    8.352079
    3.800000    6.196034    7.490817    8.314352
    3.900000    5.897396    7.294283    8.627695
    4.000000    6.053667    7.194532    8.300903
    4.100000    5.911252    7.440752    7.834849
    4.200000    5.456023    7.724785    7.621524
    4.300000    4.940128    7.510553    7.456508
    4.400000    4.582456    7.005337    6.793892
    4.500000    4.722263    6.480426    5.926963
    4.600000    5.070131    6.559886    5.327060
    4.700000    5.264567    6.942161    5.572026
    4.800000    5.266982    6.974610    6.106578
    4.900000    5.002442    6.205707    6.132898
    5.000000    4.839386    5.684628    6.202957
    5.100000    4.763946    5.568451    6.307308
    5.200000    4.828947    5.210860    5.905007
    5.300000    5.038201    4.658401    4.970667
    5.400000    4.895188    4.245709    4.334529
    5.500000    4.467187    3.965426    4.121478
```

### At 300 K, pattern 1, reversed

The least gap on the mesh is 1.4660 eV. VASP printed these diagonal components:

```
  frequency dependent IMAGINARY DIELECTRIC FUNCTION (independent particle, no local field effects) density-density
     E(ev)      X         Y         Z
    1.000000    0.000000    0.000000    0.000000
    1.100000    0.000002    0.000000    0.000000
    1.200000    0.001040    0.000208    0.000011
    1.300000    0.084548    0.017083    0.001109
    1.400000    1.013790    0.215214    0.033074
    1.500000    2.420749    0.653282    0.315264
    1.600000    1.811805    1.144653    0.725065
    1.700000    0.462150    1.340185    0.766979
    1.800000    0.451399    0.827385    0.970202
    1.900000    2.041919    0.938634    3.435372
    2.000000    3.605335    1.463796    3.879623
    2.100000    3.746166    2.210377    2.325099
    2.200000    2.243383    2.337054    1.672241
    2.300000    2.350130    2.082950    1.771769
    2.400000    4.187640    1.964869    2.438649
    2.500000    5.984855    2.662654    4.090928
    2.600000    7.945045    4.594745    5.295982
    2.700000    9.501171    6.585512    6.035432
    2.800000   10.538150    7.836705    6.435807
    2.900000   12.417861    9.414805    6.246569
    3.000000   13.137659    9.943510    6.798317
    3.100000   12.158441   10.146013    7.580594
    3.200000   11.105466    9.645982    8.856209
    3.300000   10.944612    8.634892   11.068592
    3.400000   10.854147    8.278650   11.287084
    3.500000   10.503029    8.254352    9.625959
    3.600000    9.426010    8.171938    8.477390
    3.700000    7.596382    7.871345    8.288085
    3.800000    6.360668    7.336266    8.380147
    3.900000    6.120395    7.155495    8.439500
    4.000000    5.910532    7.210398    8.103572
    4.100000    5.779197    7.438288    7.876271
    4.200000    5.609885    7.514249    7.889334
    4.300000    5.054882    7.256289    7.590026
    4.400000    4.732794    6.788883    6.608100
    4.500000    4.930722    6.451393    5.949003
    4.600000    5.076887    6.295635    5.753452
    4.700000    5.072594    6.501898    5.718594
    4.800000    4.856372    6.472104    5.850068
    4.900000    4.669580    6.064218    6.152587
    5.000000    4.612038    5.667298    6.196230
    5.100000    4.603202    5.464634    6.042960
    5.200000    4.826785    5.192263    5.719090
    5.300000    5.091876    4.725159    5.203032
    5.400000    4.964378    4.237122    4.596201
    5.500000    4.512757    3.947960    4.193395
```

### At 300 K, pattern 2, forward

The least gap on the mesh is 1.4439 eV. VASP printed these diagonal components:

```
  frequency dependent IMAGINARY DIELECTRIC FUNCTION (independent particle, no local field effects) density-density
     E(ev)      X         Y         Z
    1.000000    0.000000    0.000000    0.000000
    1.100000    0.000000    0.000000    0.000000
    1.200000    0.000436    0.000010    0.000027
    1.300000    0.054938    0.002524    0.003893
    1.400000    0.979694    0.102244    0.087134
    1.500000    2.698570    0.811695    0.369236
    1.600000    1.638305    1.787632    0.711376
    1.700000    0.435590    1.247590    0.840867
    1.800000    0.479619    0.580556    1.266718
    1.900000    2.044503    0.731245    3.731867
    2.000000    4.078095    1.996721    3.683972
    2.100000    3.416007    2.839661    2.029394
    2.200000    2.198924    2.236628    1.318757
    2.300000    2.637781    1.935112    1.848738
    2.400000    4.394592    1.988593    2.956934
    2.500000    6.361811    3.008284    4.131491
    2.600000    8.281410    5.254344    5.281575
    2.700000    9.552695    7.004605    6.017481
    2.800000   11.123479    7.825129    6.062459
    2.900000   12.654513    9.315470    6.211280
    3.000000   13.345698   10.335663    6.819217
    3.100000   11.860086    9.589195    7.627721
    3.200000   10.721614    9.254525    8.984335
    3.300000   10.730074    8.943913   10.555139
    3.400000   10.607170    8.879030   10.663679
    3.500000   10.139575    8.683099    9.555012
    3.600000    9.211526    8.073953    8.658001
    3.700000    7.584876    7.621035    8.327207
    3.800000    6.379005    7.453719    8.203025
    3.900000    6.164280    7.412603    8.423055
    4.000000    6.337605    7.282239    8.374735
    4.100000    6.031620    7.578061    8.263144
    4.200000    5.361631    7.556100    8.149989
    4.300000    4.919304    7.079030    7.722246
    4.400000    4.674155    6.739844    6.611297
    4.500000    4.722967    6.585789    5.676150
    4.600000    4.959613    6.472604    5.601398
    4.700000    5.065340    6.712935    5.722258
    4.800000    5.081887    6.588422    5.651778
    4.900000    4.859492    5.767291    5.795193
    5.000000    4.706631    5.421338    6.136505
    5.100000    4.706630    5.378627    6.407464
    5.200000    4.837492    4.939457    6.034472
    5.300000    5.052582    4.465616    5.069148
    5.400000    4.951072    4.137381    4.395938
    5.500000    4.495276    3.924383    4.213686
```

### At 300 K, pattern 2, reversed

The least gap on the mesh is 1.4967 eV. VASP printed these diagonal components:

```
  frequency dependent IMAGINARY DIELECTRIC FUNCTION (independent particle, no local field effects) density-density
     E(ev)      X         Y         Z
    1.000000    0.000000    0.000000    0.000000
    1.100000    0.000000    0.000000    0.000000
    1.200000    0.000034    0.000000    0.000000
    1.300000    0.010628    0.000109    0.000260
    1.400000    0.453062    0.016363    0.023432
    1.500000    2.639370    0.416628    0.313001
    1.600000    2.197006    1.721569    0.807842
    1.700000    0.480063    1.432407    0.695866
    1.800000    0.304922    0.498792    0.733340
    1.900000    1.485119    0.487617    3.471167
    2.000000    4.237442    1.501584    4.470935
    2.100000    3.966848    2.810751    2.127728
    2.200000    1.868407    2.279474    1.456734
    2.300000    2.120547    1.446722    1.791766
    2.400000    4.253804    1.926009    2.637829
    2.500000    6.251267    2.604568    3.991792
    2.600000    8.122196    4.009062    5.126936
    2.700000    9.691260    6.068503    6.196228
    2.800000   11.736945    7.129456    6.750242
    2.900000   13.069041    8.560542    6.578570
    3.000000   12.740366    9.440656    6.991041
    3.100000   11.900437    9.782898    7.863338
    3.200000   11.353602    9.360577    9.580504
    3.300000   11.483691    8.621621   11.344820
    3.400000   10.787677    8.388304   10.775168
    3.500000   10.275426    8.223372    9.571904
    3.600000    8.930790    8.241361    8.688472
    3.700000    7.100828    8.018010    8.410326
    3.800000    6.227108    7.712264    8.285520
    3.900000    6.259752    7.628493    8.337096
    4.000000    6.047139    7.459371    8.150267
    4.100000    5.840859    7.633403    7.790278
    4.200000    5.631192    7.775436    7.673723
    4.300000    5.077086    7.422201    7.229274
    4.400000    4.762540    6.915580    6.470370
    4.500000    4.974632    6.635678    6.093148
    4.600000    5.207832    6.801475    5.886932
    4.700000    5.288274    6.987872    5.909172
    4.800000    5.092621    6.700157    6.002589
    4.900000    4.771849    6.123414    5.970426
    5.000000    4.559598    5.682722    5.928067
    5.100000    4.478542    5.307168    6.071385
    5.200000    4.768459    4.952154    5.775303
    5.300000    5.186294    4.611783    5.062293
    5.400000    4.818874    4.296920    4.533761
    5.500000    4.383590    4.029652    4.230980
```

### The onset and the weight

VASP's data file has the same curves more finely. Averaged over the three directions, over steps of 0.02 eV, and over each pair of arrangements, they are:

```
E (eV), at rest, pattern 1, pattern 2
1.18 0.0000 0.0001 0.0000
1.20 0.0000 0.0002 0.0001
1.22 0.0000 0.0006 0.0003
1.24 0.0000 0.0017 0.0008
1.26 0.0000 0.0040 0.0022
1.28 0.0000 0.0091 0.0054
1.30 0.0001 0.0190 0.0125
1.32 0.0004 0.0371 0.0268
1.34 0.0011 0.0675 0.0535
1.36 0.0031 0.1154 0.0994
1.38 0.0079 0.1857 0.1724
1.40 0.0184 0.2824 0.2794
1.42 0.0398 0.4076 0.4236
1.44 0.0795 0.5600 0.6022
1.46 0.1471 0.7344 0.8044
1.48 0.2522 0.9203 1.0127
1.50 0.4008 1.1031 1.2058
1.52 0.5917 1.2649 1.3639
1.54 0.8134 1.3885 1.4725
1.56 1.0452 1.4613 1.5255
1.58 1.2620 1.4785 1.5240
1.60 1.4419 1.4438 1.4749
1.62 1.5724 1.3673 1.3872
1.64 1.6519 1.2617 1.2711
1.66 1.6855 1.1391 1.1367
1.68 1.6785 1.0093 0.9947
1.70 1.6315 0.8809 0.8564
1.72 1.5405 0.7621 0.7337
1.74 1.4023 0.6626 0.6391
1.76 1.2205 0.5937 0.5851
1.78 1.0085 0.5693 0.5845
1.80 0.7877 0.6049 0.6486
1.82 0.5819 0.7159 0.7864
1.84 0.4131 0.9140 1.0008
1.86 0.2981 1.2007 1.2856
1.88 0.2509 1.5624 1.6245
1.90 0.2852 1.9678 1.9918
1.92 0.4174 2.3726 2.3573
1.94 0.6642 2.7297 2.6920
1.96 1.0361 3.0029 2.9734
1.98 1.5272 3.1759 3.1865
2.00 2.1069 3.2537 3.3231
2.02 2.7197 3.2557 3.3789
2.04 3.2952 3.2044 3.3531
2.06 3.7648 3.1159 3.2498
2.08 4.0805 2.9970 3.0801
2.10 4.2245 2.8486 2.8637
2.12 4.2074 2.6715 2.6259
2.14 4.0587 2.4733 2.3927
2.16 3.8135 2.2687 2.1856
2.18 3.5032 2.0780 2.0182
2.20 3.1517 1.9215 1.8960
2.22 2.7764 1.8147 1.8196
2.24 2.3926 1.7650 1.7879
2.26 2.0175 1.7722 1.8011
2.28 1.6735 1.8304 1.8603
2.30 1.3877 1.9314 1.9663
2.32 1.1886 2.0671 2.1176
2.34 1.0999 2.2309 2.3086
2.36 1.1350 2.4178 2.5305
2.38 1.2931 2.6245 2.7729
2.40 1.5585 2.8485 3.0266
2.42 1.9031 3.0883 3.2861
2.44 2.2920 3.3436 3.5499
2.46 2.6897 3.6145 3.8200
2.48 3.0668 3.9015 4.0999
2.50 3.4045 4.2044 4.3924
2.52 3.6960 4.5219 4.6986
2.54 3.9460 4.8509 5.0174
2.56 4.1676 5.1871 5.3460
2.58 4.3793 5.5250 5.6796
2.60 4.6028 5.8587 6.0121
2.62 4.8607 6.1822 6.3360
2.64 5.1741 6.4903 6.6437
2.66 5.5590 6.7785 6.9285
2.68 6.0214 7.0441 7.1870
2.70 6.5531 7.2859 7.4205
2.72 7.1287 7.5053 7.6344
2.74 7.7067 7.7054 7.8367
2.76 8.2363 7.8919 8.0351
2.78 8.6687 8.0714 8.2351
2.80 8.9716 8.2511 8.4380
2.82 9.1379 8.4368 8.6422
2.84 9.1891 8.6317 8.8439
2.86 9.1673 8.8350 9.0389
2.88 9.1240 9.0425 9.2242
2.90 9.1077 9.2473 9.3973
2.92 9.1562 9.4410 9.5559
2.94 9.2934 9.6160 9.6959
2.96 9.5273 9.7656 9.8115
2.98 9.8467 9.8845 9.8957
3.00 10.2180 9.9699 9.9430
3.02 10.5842 10.0215 9.9520
3.04 10.8739 10.0429 9.9273
3.06 11.0180 10.0415 9.8795
3.08 10.9728 10.0281 9.8227
3.10 10.7387 10.0136 9.7718
3.12 10.3650 10.0069 9.7391
3.14 9.9389 10.0124 9.7325
3.16 9.5614 10.0295 9.7549
3.18 9.3203 10.0549 9.8047
3.20 9.2700 10.0846 9.8768
3.22 9.4212 10.1154 9.9643
3.24 9.7410 10.1449 10.0584
3.26 10.1614 10.1704 10.1493
3.28 10.5934 10.1879 10.2260
3.30 10.9471 10.1921 10.2777
3.32 11.1531 10.1780 10.2954
3.34 11.1817 10.1427 10.2742
3.36 11.0498 10.0871 10.2153
3.38 10.8125 10.0154 10.1258
3.40 10.5410 9.9332 10.0163
3.42 10.2964 9.8455 9.8976
3.44 10.1104 9.7545 9.7770
3.46 9.9801 9.6594 9.6569
3.48 9.8792 9.5578 9.5352
3.50 9.7754 9.4476 9.4074
3.52 9.6485 9.3285 9.2700
3.54 9.4981 9.2024 9.1215
3.56 9.3401 9.0718 8.9636
3.58 9.1947 8.9384 8.7999
3.60 9.0725 8.8010 8.6341
3.62 8.9664 8.6564 8.4689
3.64 8.8526 8.5007 8.3057
3.66 8.6991 8.3323 8.1458
3.68 8.4788 8.1535 7.9910
3.70 8.1809 7.9715 7.8445
3.72 7.8179 7.7965 7.7108
3.74 7.4254 7.6398 7.5945
3.76 7.0543 7.5105 7.4991
3.78 6.7589 7.4134 7.4269
3.80 6.5822 7.3481 7.3782
3.82 6.5444 7.3092 7.3514
3.84 6.6387 7.2887 7.3433
3.86 6.8343 7.2777 7.3486
3.88 7.0869 7.2683 7.3601
3.90 7.3492 7.2554 7.3704
3.92 7.5797 7.2365 7.3726
3.94 7.7467 7.2120 7.3627
3.96 7.8291 7.1841 7.3405
3.98 7.8171 7.1556 7.3094
4.00 7.7127 7.1292 7.2754
4.02 7.5315 7.1062 7.2447
4.04 7.3030 7.0870 7.2213
4.06 7.0683 7.0713 7.2063
4.08 6.8733 7.0582 7.1972
4.10 6.7599 7.0468 7.1893
4.12 6.7551 7.0363 7.1771
4.14 6.8630 7.0252 7.1564
4.16 7.0620 7.0120 7.1244
4.18 7.3088 6.9941 7.0802
4.20 7.5490 6.9686 7.0240
4.22 7.7299 6.9322 6.9560
4.24 7.8127 6.8816 6.8766
4.26 7.7793 6.8148 6.7859
4.28 7.6334 6.7316 6.6846
4.30 7.3960 6.6341 6.5745
4.32 7.0980 6.5259 6.4586
4.34 6.7730 6.4122 6.3415
4.36 6.4515 6.2980 6.2280
4.38 6.1564 6.1881 6.1228
4.40 5.9018 6.0859 6.0299
4.42 5.6926 5.9939 5.9512
4.44 5.5269 5.9136 5.8876
4.46 5.3990 5.8453 5.8389
4.48 5.3044 5.7890 5.8040
4.50 5.2417 5.7441 5.7821
4.52 5.2125 5.7103 5.7720
4.54 5.2191 5.6871 5.7724
4.56 5.2612 5.6744 5.7818
4.58 5.3343 5.6724 5.7989
4.60 5.4300 5.6812 5.8219
4.62 5.5391 5.7004 5.8490
4.64 5.6541 5.7291 5.8780
4.66 5.7691 5.7651 5.9062
4.68 5.8802 5.8050 5.9304
4.70 5.9841 5.8450 5.9470
4.72 6.0779 5.8809 5.9530
4.74 6.1599 5.9089 5.9464
4.76 6.2297 5.9259 5.9268
4.78 6.2867 5.9301 5.8950
4.80 6.3272 5.9202 5.8523
4.82 6.3422 5.8963 5.8005
4.84 6.3198 5.8595 5.7414
4.86 6.2495 5.8125 5.6773
4.88 6.1290 5.7593 5.6115
4.90 5.9672 5.7048 5.5484
4.92 5.7832 5.6540 5.4931
4.94 5.6013 5.6107 5.4499
4.96 5.4443 5.5768 5.4216
4.98 5.3298 5.5519 5.4080
5.00 5.2683 5.5340 5.4062
5.02 5.2638 5.5201 5.4109
5.04 5.3129 5.5073 5.4160
5.06 5.4036 5.4936 5.4162
5.08 5.5152 5.4775 5.4082
5.10 5.6205 5.4582 5.3911
5.12 5.6924 5.4346 5.3660
5.14 5.7127 5.4057 5.3349
5.16 5.6782 5.3706 5.2996
5.18 5.6021 5.3287 5.2606
5.20 5.5074 5.2801 5.2176
5.22 5.4170 5.2249 5.1692
5.24 5.3452 5.1637 5.1143
5.26 5.2929 5.0967 5.0520
5.28 5.2504 5.0245 4.9827
5.30 5.2041 4.9477 4.9077
5.32 5.1423 4.8674 4.8291
5.34 5.0599 4.7852 4.7493
5.36 4.9591 4.7030 4.6705
5.38 4.8468 4.6227 4.5945
5.40 4.7323 4.5458 4.5226
5.42 4.6233 4.4729 4.4551
5.44 4.5247 4.4037 4.3918
5.46 4.4376 4.3367 4.3314
5.48 4.3594 4.2700 4.2724
5.50 4.2860 4.2011 4.2128
5.52 4.2128 4.1283 4.1503
5.54 4.1366 4.0506 4.0831
5.56 4.0564 3.9683 4.0098
```

Each is summed from zero, a row standing for 0.01 eV on either side, and the table gives the photon energy by which the area reaches each value. Areas are used since the mesh leaves spikes in the curve itself.

| Area under ε₂ from zero (eV) | Reached at rest by (eV) | At 300 K, pattern 1 (eV) | At 300 K, pattern 2 (eV) | Shift (meV) |
| --- | --- | --- | --- | --- |
| 0.01 | 1.486 | 1.394 | 1.399 | −90 ± 3 |
| 0.03 | 1.529 | 1.443 | 1.444 | −85 ± 1 |
| 0.1 | 1.595 | 1.519 | 1.514 | −79 ± 2 |
| 0.3 | 1.719 | 1.666 | 1.655 | −59 ± 5 |
| 1 | 2.129 | 2.065 | 2.057 | −68 ± 4 |
| 3 | 2.728 | 2.661 | 2.650 | −73 ± 6 |

The area in each window, in eV, shows how the motion changes the absorption there.

| Window (eV) | At rest | At 300 K |
| --- | --- | --- |
| 1.0 to 1.5 | 0.0150 | 0.0800 ± 0.0020 |
| 1.5 to 2.0 | 0.5212 | 0.7207 ± 0.0065 |
| 2.0 to 2.5 | 1.3210 | 1.3346 ± 0.0183 |
| 2.5 to 3.0 | 3.6007 | 3.8186 ± 0.0358 |
| 3.0 to 3.5 | 5.1702 | 4.9843 ± 0.0162 |
| 3.5 to 4.0 | 3.9948 | 3.9580 ± 0.0049 |
| 4.0 to 4.5 | 3.4041 | 3.3258 ± 0.0080 |
| 4.5 to 5.0 | 2.8957 | 2.8768 ± 0.0012 |
| 5.0 to 5.5 | 2.5856 | 2.4998 ± 0.0124 |

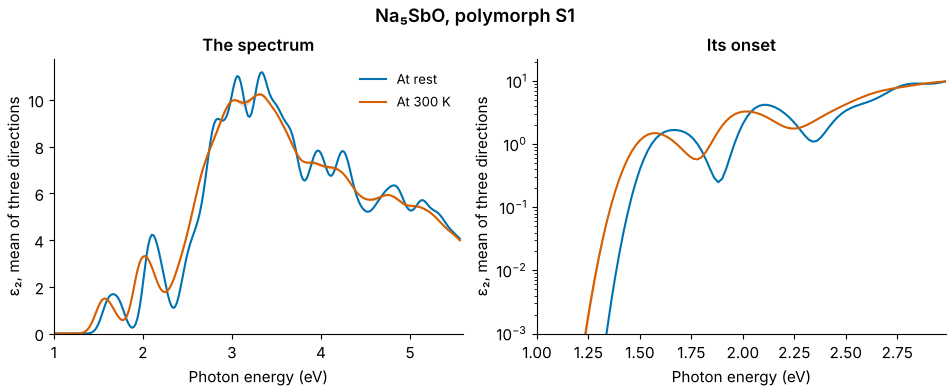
The imaginary part of the permittivity in a supercell of 112 atoms, at rest and displaced as at 300 K, on a linear and a logarithmic scale. The shading spans the two pairs of arrangements. Both curves have the same Gaussian smearing of 0.1 eV.

### Limits

The mesh's least gap at rest is 1.59 eV, against 1.36 eV at the wave vectors where the gap's shift is followed. A mesh this coarse can leave false peaks in either curve, and no finer one was tried.

The smallest areas can follow the smearing's tail and each arrangement's outermost levels, whose least gaps on the mesh are 1.50, 1.47, 1.44 and 1.50 eV. Those depend on the supercell's size, so these shifts aren't the gap's.

Electrons and holes don't interact, the gap is that of r²SCAN+rVV10, and spin–orbit coupling, thermal expansion and polar waves longer than the supercell are left out.

The bars are half the difference between two pairs of arrangements, and at least one in the last digit. They cover sampling alone, and two pairs can agree by chance.

The displacements are those of PET-MAD's harmonic phonons, and DFT's restoring work on them is 1.05 times the harmonic one.

### Wall time and hardware

VASP, r²SCAN+rVV10, self-consistent density and optical spectrum of a supercell of 112 atoms: a median of 83 min of wall time each (62 to 122 over 5 runs, to the nearest minute), on 60 virtual x86-64 CPUs of shared hosts, with one rank on each or on every other one

Further known sources of error: the mesh of k-points or wave vectors.
